# The statistical mechanics of K2NaCa6Ta6Tl2CuO24

The nominal charges in K2NaCa6Ta6Tl2CuO24 are K +1, Na +1, Ca +2, Ta +5, Tl +1, Cu +1 and O -2. This works out the orderings within each of its polymorphs, which polymorph is lowest at each temperature, and whether it would split into other compounds. These energies come from a learned interatomic potential, not from DFT, and are for static structures at zero pressure. Heights are in meV per atom above the lowest state that the search found. A structure is given by its space group, its conventional cell in Å and degrees, and one atom of each site, with its Wyckoff position and fractional coordinates. Wave vectors and meshes refer to the primitive cell that was calculated, which isn't always the one printed. An atom's neighbours are those within 1.2 times the distance of its nearest, with each distance scaled by the two atoms' covalent radii, and any within the sum of those radii.

## Exchanges

The energy in eV to exchange two atoms and relax, from the cheapest to the dearest exchange tried:
In S1, in a cell of 42 atoms: Na with K, 0.39 to 0.47; Na with Ca, 0.77 to 0.82; Na with Cu, 0.35; Na with Ta, 2.81 to 6.96; Na with Tl, 0.04 to 0.14; K with Ca, 1.82 to 2.28; K with Cu, 0.09 to 0.53; K with Ta, 4.25 to 7.16; K with Tl, 0.12 to 0.29; Ca with Cu, 1.96 to 2.31; Ca with Ta, 2.07 to 2.80; Ca with Tl, 2.07 to 2.31; Cu with Ta, 4.94 to 6.62; Cu with Tl, 0.09 to 0.46; Ta with Tl, 5.80 to 7.47.
In S2, in a cell of 42 atoms: Na with K, 0.28 to 0.35; Na with Ca, 0.91 to 1.00; Na with Cu, 0.37; Na with Ta, 4.48 to 7.61; Na with Tl, -0.04 to 0.10; K with Ca, 1.66 to 2.40; K with Cu, 0.16 to 0.66; K with Ta, 4.20 to 7.89; K with Tl, 0.05 to 0.23; Ca with Cu, 2.07 to 2.26; Ca with Ta, 1.73 to 3.32; Ca with Tl, 1.64 to 2.34; Cu with Ta, 4.97 to 7.89; Cu with Tl, 0.09 to 0.27; Ta with Tl, 5.95 to 7.54.
In S4, in a cell of 42 atoms: Na with K, 0.37 to 0.39; Na with Ca, 0.94 to 1.09; Na with Cu, 0.13; Na with Ta, 5.59 to 7.75; Na with Tl, 0.44 to 0.45; K with Ca, 2.06 to 2.49; K with Cu, 0.15 to 0.38; K with Ta, 2.83 to 6.60; K with Tl, 0.21 to 0.53; Ca with Cu, 1.88 to 2.71; Ca with Ta, 1.08 to 5.47; Ca with Tl, 1.86 to 3.38; Cu with Ta, 5.86 to 7.28; Cu with Tl, 0.05; Ta with Tl, 5.50 to 8.38.
In S5, in a cell of 42 atoms: Na with K, 0.26 to 0.34; Na with Ca, 0.95 to 1.01; Na with Cu, 0.36; Na with Ta, 4.50 to 8.07; Na with Tl, -0.02 to 0.09; K with Ca, 1.66 to 2.27; K with Cu, 0.12 to 0.17; K with Ta, 4.42 to 6.22; K with Tl, 0.04 to 0.28; Ca with Cu, 1.94 to 2.34; Ca with Ta, 1.71 to 3.11; Ca with Tl, 1.74 to 2.48; Cu with Ta, 5.38 to 7.88; Cu with Tl, 0.12 to 0.22; Ta with Tl, 5.86 to 8.67.
In S6, in a cell of 42 atoms: Na with K, 0.32 to 0.43; Na with Ca, 0.83 to 0.98; Na with Cu, 0.27; Na with Ta, 4.18 to 7.51; Na with Tl, 0.04 to 0.19; K with Ca, 1.71 to 2.19; K with Cu, -0.09 to 0.20; K with Ta, 4.24 to 6.42; K with Tl, -0.05 to 0.18; Ca with Cu, 2.02 to 2.14; Ca with Ta, 1.90 to 3.36; Ca with Tl, 1.67 to 2.69; Cu with Ta, 4.95 to 7.75; Cu with Tl, -0.09 to 0.35; Ta with Tl, 5.69 to 7.92.
In S7, in a cell of 42 atoms: Na with K, 0.36 to 0.43; Na with Ca, 0.86 to 1.06; Na with Cu, 0.00; Na with Ta, 3.30 to 9.27; Na with Tl, 0.11; K with Ca, 2.03 to 2.35; K with Cu, 0.18; K with Ta, 4.18 to 8.49; K with Tl, -0.04 to 0.10; Ca with Cu, 2.12 to 3.14; Ca with Ta, 2.48 to 3.36; Ca with Tl, 1.83 to 2.32; Cu with Ta, 4.96 to 9.48; Cu with Tl, 0.22 to 0.25; Ta with Tl, 5.59 to 8.37.
In S8, in a cell of 42 atoms: Na with K, 0.35 to 0.44; Na with Ca, 0.83 to 1.02; Na with Cu, 0.00; Na with Ta, 4.61 to 8.24; Na with Tl, 0.01; K with Ca, 2.09 to 2.29; K with Cu, 0.09 to 0.13; K with Ta, 2.26 to 7.34; K with Tl, -0.01 to 0.08; Ca with Cu, 2.22 to 2.36; Ca with Ta, 1.98 to 3.64; Ca with Tl, 1.77 to 2.22; Cu with Ta, 5.95 to 7.03; Cu with Tl, 0.19 to 0.27; Ta with Tl, 5.80 to 7.53.
In S9, in a cell of 42 atoms: Na with K, 0.37 to 0.43; Na with Ca, 0.94 to 1.12; Na with Cu, 0.22; Na with Ta, 6.47 to 7.55; Na with Tl, 0.27 to 0.35; K with Ca, 2.13 to 2.59; K with Cu, 0.11 to 0.43; K with Ta, 2.92 to 7.18; K with Tl, 0.18 to 0.42; Ca with Cu, 1.99 to 2.49; Ca with Ta, 1.12 to 5.68; Ca with Tl, 1.95 to 2.86; Cu with Ta, 4.39 to 6.89; Cu with Tl, 0.10 to 0.75; Ta with Tl, 5.72 to 8.07.
In S2351, in a cell of 42 atoms: Na with K, -0.74 to 0.19; Na with Ca, -0.09 to 0.52; Na with Cu, -0.39; Na with Ta, 1.94 to 6.70; Na with Tl, -0.35 to 0.35; K with Ca, -0.39 to 0.59; K with Cu, -0.83 to 0.18; K with Ta, 0.03 to 8.21; K with Tl, 0.10 to 0.26; Ca with Cu, -0.87 to 0.93; Ca with Ta, 0.50 to 5.61; Ca with Tl, -0.64 to 0.67; Cu with Ta, 0.76 to 9.02; Cu with Tl, -0.89 to 0.74; Ta with Tl, 1.63 to 7.38.

## Framework F1

Framework F1 was taken from state S1. In its cell of 42 atoms, Na, K, Cu and Tl share sites, which gives 180 arrangements. With the shared sites taken as alike it has space group Cm, and 2 symmetry operations map the cell on itself. Symmetry leaves 180 distinct ones, and all were relaxed. In 152 the atoms left the framework as they relaxed.

The lowest ordering of F1:
Cm; a 11.046, b 16.284, c 8.149, α 90.0, β 114.2, γ 90.0
K 2a 0.543 0.000 0.862
K 2a 0.946 0.000 0.062
Na 2a 0.391 0.000 0.123
Ca 4b 0.739 0.176 0.222
Ca 4b 0.409 0.181 0.551
Ca 4b 0.575 0.679 0.886
Ta 4b 0.743 0.815 0.722
Ta 4b 0.572 0.688 0.384
Ta 4b 0.406 0.814 0.052
Tl 2a 0.694 0.000 0.518
Tl 2a 0.011 0.000 0.576
Cu 2a 0.223 0.000 0.448
O 4b 0.440 0.606 0.325
O 4b 0.568 0.721 0.151
O 4b 0.582 0.720 0.622
O 4b 0.216 0.110 0.446
O 4b 0.732 0.779 0.484
O 4b 0.748 0.782 0.956
O 4b 0.540 0.893 0.111
O 4b 0.603 0.107 0.656
O 4b 0.878 0.107 0.782
O 4b 0.398 0.779 0.816
O 4b 0.417 0.775 0.290
O 4b 0.270 0.112 0.001
K has 4 O at 2.68–2.77 Å; Na has 4 O at 2.24–2.43 Å; Ca has 6 O at 2.25–2.43 Å; Ta has 6 O at 1.85–2.23 Å; Tl has 2 or 4 O at 2.50–2.87 Å; Cu has 2 O at 1.79 Å.
Volume 15.91 Å³/atom. Energy 0.0 meV/atom.

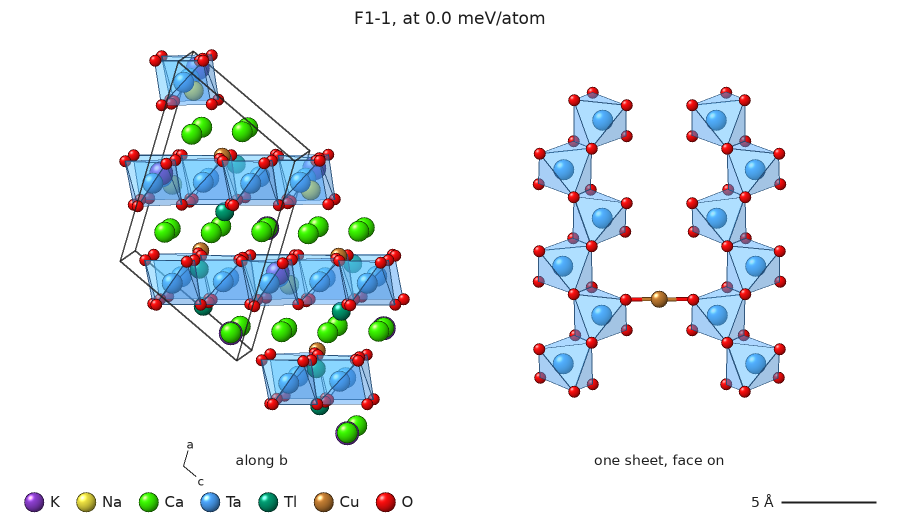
F1-1, at 0.0 meV/atom, seen along b (left) and as one sheet, face on (right), with its conventional cell outlined. Polyhedra are drawn round Ta, and the bonds of K, Na, Ca and Tl are left out.

The special quasirandom structure of F1, relaxed:
P1; a 8.132, b 9.774, c 9.896, α 111.6, β 103.3, γ 103.5
K 0.775 0.762 0.762
K 0.974 0.132 0.131
Na 0.699 0.406 0.408
Ca 0.782 0.077 0.439
Ca 0.780 0.436 0.074
Ca 0.447 0.413 0.772
Ca 0.445 0.768 0.409
Ca 0.117 0.745 0.102
Ca 0.115 0.098 0.742
Ta 0.277 0.436 0.062
Ta 0.615 0.740 0.109
Ta 0.942 0.772 0.402
Ta 0.279 0.065 0.440
Ta 0.613 0.105 0.736
Ta 0.943 0.405 0.775
Tl 0.165 0.636 0.636
Tl 0.442 0.973 0.975
Cu 0.342 0.401 0.401
O 0.682 0.960 0.173
O 0.851 0.712 0.153
O 0.380 0.697 0.137
O 0.554 0.682 0.898
O 0.680 0.166 0.953
O 0.515 0.484 0.042
O 0.044 0.470 0.026
O 0.877 0.555 0.339
O 0.349 0.290 0.509
O 0.516 0.043 0.485
O 0.045 0.027 0.471
O 0.212 0.012 0.232
O 0.343 0.502 0.283
O 0.182 0.818 0.378
O 0.710 0.802 0.361
O 0.550 0.891 0.675
O 0.007 0.622 0.835
O 0.182 0.379 0.819
O 0.711 0.363 0.804
O 0.880 0.346 0.562
O 0.002 0.828 0.615
O 0.850 0.151 0.710
O 0.379 0.136 0.696
O 0.208 0.225 0.005
K has 4 O at 2.62–2.80 Å; Na has 2 O at 2.21 Å; Ca has 6 O at 2.27–2.44 Å; Ta has 6 O at 1.83–2.25 Å; Tl has 2 or 4 O at 2.47–3.00 Å (uncounted ones from 3.08); Cu has 2 O at 1.79 Å.
Volume 15.87 Å³/atom. Energy +9.7 meV/atom.

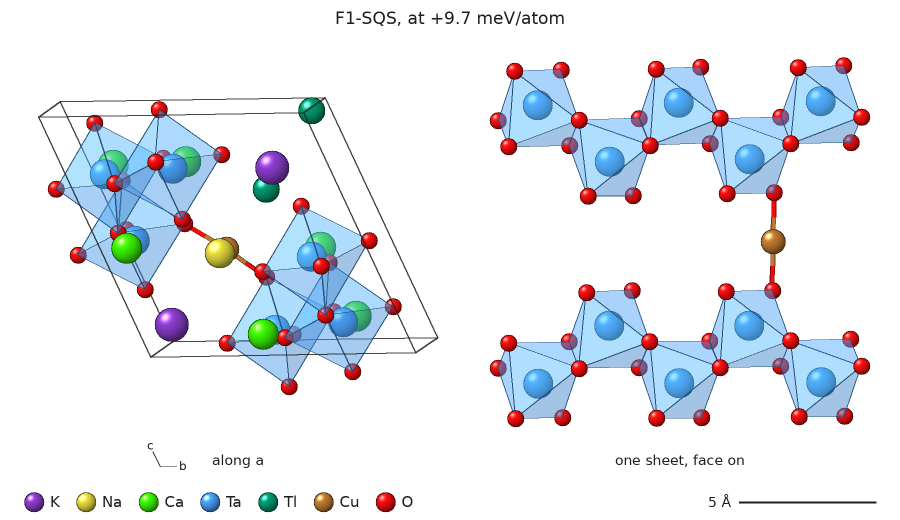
F1-SQS, at +9.7 meV/atom, seen along a (left) and as one sheet, face on (right), with its conventional cell outlined. Polyhedra are drawn round Ta, and the bonds of K, Na, Ca and Tl are left out.

## Framework F2

Framework F2 was taken from state S4. In its cell of 42 atoms, Na, K, Cu and Tl share sites, which gives 180 arrangements. With the shared sites taken as alike it has space group Cm, and 2 symmetry operations map the cell on itself. Symmetry leaves 180 distinct ones, and all were relaxed. In 151 the atoms left the framework as they relaxed.

The lowest ordering of F2:
Cm; a 12.807, b 16.338, c 6.719, α 90.0, β 107.5, γ 90.0
K 2a 0.478 0.000 0.668
K 2a 0.825 0.000 0.075
Na 2a 0.628 0.000 0.304
Ca 4b 0.492 0.678 0.480
Ca 4b 0.327 0.824 0.150
Ca 4b 0.659 0.182 0.816
Ta 4b 0.491 0.688 0.987
Ta 4b 0.326 0.814 0.646
Ta 4b 0.659 0.186 0.317
Tl 2a 0.205 0.000 0.686
Tl 2a 0.137 0.000 0.191
Cu 2a 0.990 0.000 0.763
O 4b 0.644 0.111 0.515
O 4b 0.666 0.891 0.114
O 4b 0.481 0.777 0.739
O 4b 0.324 0.893 0.852
O 4b 0.671 0.280 0.560
O 4b 0.647 0.719 0.071
O 4b 0.337 0.722 0.899
O 4b 0.492 0.610 0.774
O 4b 0.333 0.891 0.450
O 4b 0.489 0.393 0.184
O 4b 0.314 0.721 0.406
O 4b 0.504 0.223 0.224
K has 4 or 6 O at 2.66–3.20 Å; Na has 4 O at 2.27–2.32 Å; Ca has 6 O at 2.27–2.45 Å; Ta has 6 O at 1.85–2.23 Å; Tl has 2 O at 2.37–2.57 Å; Cu has 2 O at 1.80 Å.
Volume 15.96 Å³/atom. Energy +1.2 meV/atom.

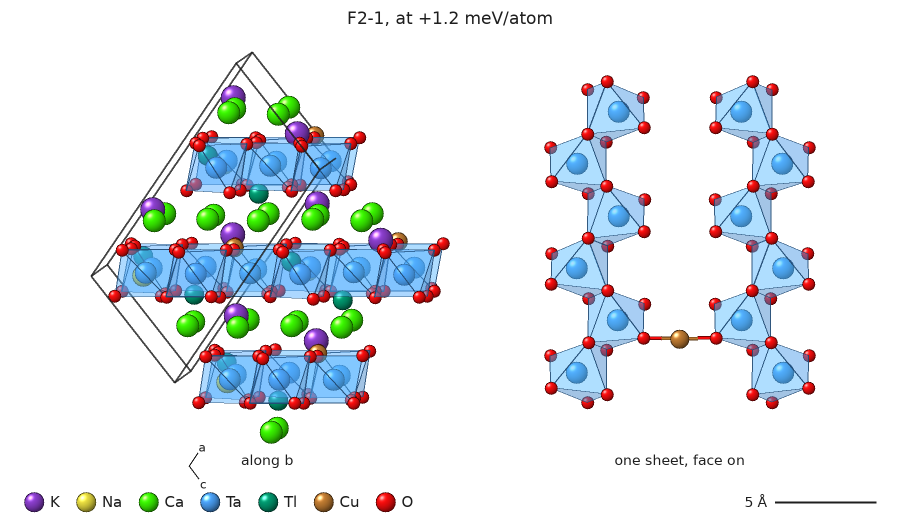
F2-1, at +1.2 meV/atom, seen along b (left) and as one sheet, face on (right), with its conventional cell outlined. Polyhedra are drawn round Ta, and the bonds of K, Na, Ca and Tl are left out.

The special quasirandom structure of F2, relaxed:
P1; a 6.721, b 10.272, c 10.466, α 104.1, β 99.4, γ 101.5
K 0.612 0.196 0.210
K 0.604 0.493 0.483
Na 0.019 0.028 0.031
Ca 0.499 0.821 0.183
Ca 0.161 0.506 0.156
Ca 0.848 0.500 0.854
Ca 0.505 0.183 0.825
Ca 0.168 0.157 0.514
Ca 0.821 0.844 0.488
Ta 0.003 0.819 0.196
Ta 0.664 0.518 0.149
Ta 0.344 0.482 0.856
Ta 0.994 0.189 0.813
Ta 0.670 0.151 0.527
Ta 0.332 0.853 0.481
Tl 0.145 0.532 0.544
Tl 0.534 0.804 0.808
Cu 0.158 0.918 0.744
O 0.547 0.555 0.767
O 0.120 0.783 0.579
O 0.748 0.707 0.273
O 0.858 0.433 0.215
O 0.581 0.403 0.956
O 0.090 0.930 0.390
O 0.917 0.631 0.072
O 0.807 0.908 0.134
O 0.873 0.219 0.444
O 0.453 0.438 0.221
O 0.095 0.378 0.934
O 0.191 0.086 0.873
O 0.905 0.064 0.627
O 0.423 0.604 0.041
O 0.251 0.290 0.736
O 0.143 0.564 0.779
O 0.216 0.905 0.129
O 0.802 0.121 0.904
O 0.422 0.041 0.608
O 0.517 0.758 0.553
O 0.241 0.729 0.299
O 0.766 0.272 0.716
O 0.570 0.955 0.407
O 0.472 0.233 0.457
K has 4 O at 2.58–2.99 Å; Na has 4 O at 2.27–2.31 Å; Ca has 6 O at 2.25–2.48 Å; Ta has 6 O at 1.84–2.27 Å; Tl has 2 O at 2.41–2.58 Å; Cu has 2 O at 1.87 Å.
Volume 15.94 Å³/atom. Energy +17.1 meV/atom.

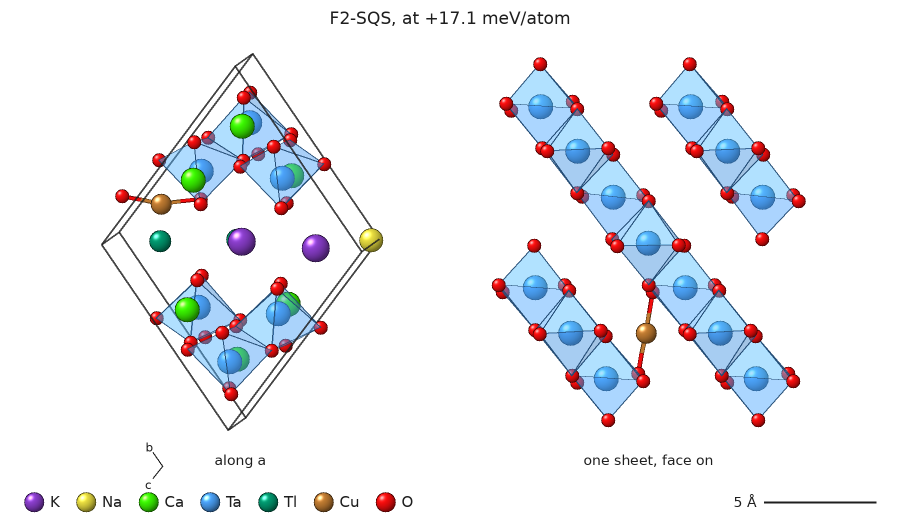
F2-SQS, at +17.1 meV/atom, seen along a (left) and as one sheet, face on (right), with its conventional cell outlined. Polyhedra are drawn round Ta, and the bonds of K, Na, Ca and Tl are left out.

## Framework F3

Framework F3 was taken from state S9. In its cell of 42 atoms, Na, K, Cu and Tl share sites, which gives 180 arrangements. With the shared sites taken as alike it has space group Cm, and 2 symmetry operations map the cell on itself. Symmetry leaves 180 distinct ones, and all were relaxed. In 153 the atoms left the framework as they relaxed.

The lowest ordering of F3:
Cm; a 12.808, b 16.332, c 6.718, α 90.0, β 107.5, γ 90.0
K 2a 0.312 0.500 0.339
K 2a 0.660 0.500 0.740
Na 2a 0.462 0.500 0.971
Ca 4b 0.994 0.182 0.482
Ca 4b 0.826 0.322 0.146
Ca 4b 0.161 0.675 0.817
Ta 4b 0.994 0.186 0.983
Ta 4b 0.826 0.312 0.653
Ta 4b 0.161 0.686 0.312
Tl 2a 0.039 0.500 0.352
Tl 2a 0.972 0.500 0.857
Cu 2a 0.825 0.500 0.429
O 4b 0.158 0.607 0.519
O 4b 0.168 0.391 0.116
O 4b 0.981 0.281 0.738
O 4b 0.824 0.393 0.850
O 4b 0.172 0.778 0.565
O 4b 0.148 0.221 0.073
O 4b 0.838 0.223 0.890
O 4b 0.000 0.109 0.781
O 4b 0.826 0.390 0.440
O 4b 0.979 0.889 0.181
O 4b 0.815 0.223 0.405
O 4b 0.006 0.719 0.226
K has 4 O at 2.66–3.13 Å (uncounted ones from 3.21); Na has 4 O at 2.27–2.32 Å; Ca has 6 O at 2.27–2.45 Å; Ta has 6 O at 1.85–2.23 Å; Tl has 2 O at 2.37–2.57 Å; Cu has 2 O at 1.80 Å.
Volume 15.96 Å³/atom. Energy +1.2 meV/atom.

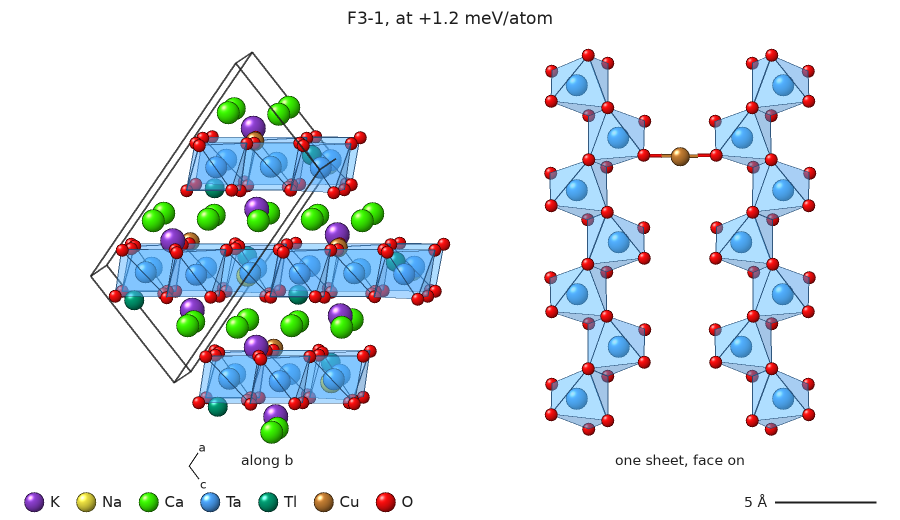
F3-1, at +1.2 meV/atom, seen along b (left) and as one sheet, face on (right), with its conventional cell outlined. Polyhedra are drawn round Ta, and the bonds of K, Na, Ca and Tl are left out.

The special quasirandom structure of F3, relaxed:
P1; a 6.735, b 10.323, c 10.334, α 103.4, β 100.9, γ 101.0
K 0.784 0.456 0.456
K 0.370 0.178 0.179
Na 0.115 0.881 0.882
Ca 0.503 0.825 0.186
Ca 0.831 0.844 0.492
Ca 0.165 0.156 0.514
Ca 0.502 0.185 0.825
Ca 0.831 0.492 0.845
Ca 0.165 0.513 0.156
Ta 0.009 0.816 0.191
Ta 0.326 0.854 0.487
Ta 0.667 0.148 0.524
Ta 0.009 0.190 0.817
Ta 0.326 0.486 0.855
Ta 0.667 0.523 0.148
Tl 0.491 0.793 0.793
Tl 0.315 0.517 0.518
Cu 0.803 0.024 0.025
O 0.466 0.232 0.454
O 0.870 0.446 0.220
O 0.241 0.734 0.294
O 0.130 0.778 0.571
O 0.421 0.039 0.610
O 0.913 0.633 0.064
O 0.095 0.934 0.384
O 0.208 0.894 0.109
O 0.131 0.572 0.780
O 0.530 0.760 0.556
O 0.913 0.064 0.633
O 0.802 0.129 0.908
O 0.095 0.383 0.935
O 0.575 0.956 0.408
O 0.759 0.269 0.714
O 0.871 0.220 0.447
O 0.803 0.908 0.130
O 0.207 0.108 0.894
O 0.575 0.407 0.956
O 0.465 0.453 0.233
O 0.760 0.714 0.269
O 0.241 0.294 0.735
O 0.421 0.609 0.040
O 0.531 0.556 0.761
K has 4 O at 2.59–2.83 Å; Na has 2 O at 2.27–2.28 Å; Ca has 6 O at 2.25–2.47 Å; Ta has 6 O at 1.84–2.26 Å; Tl has 2 or 3 O at 2.47–2.95 Å (uncounted ones from 2.96); Cu has 2 O at 1.79 Å.
Volume 15.85 Å³/atom. Energy +15.5 meV/atom.

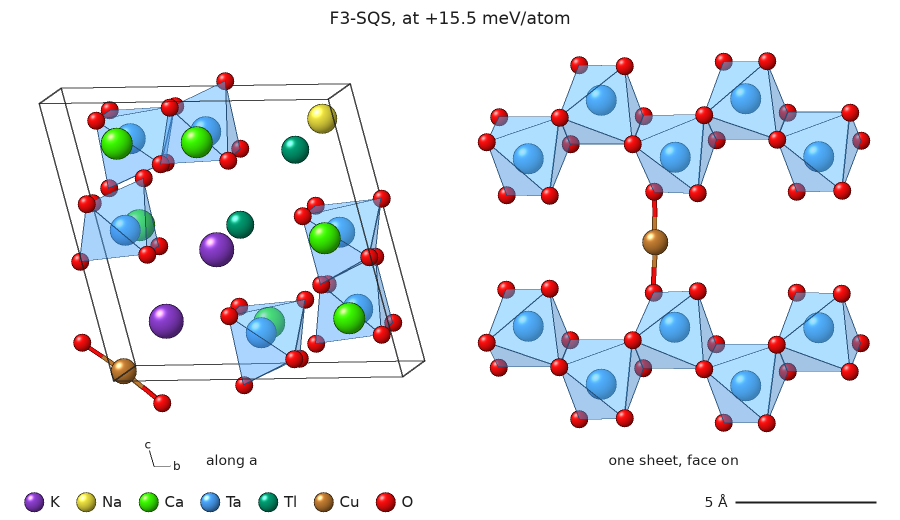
F3-SQS, at +15.5 meV/atom, seen along a (left) and as one sheet, face on (right), with its conventional cell outlined. Polyhedra are drawn round Ta, and the bonds of K, Na, Ca and Tl are left out.

## Competing phases

599 phases of these elements were relaxed in the same potential. They are known or predicted structures, some with an element swapped. The lowest mixture of them with the composition K2NaCa6Ta6Tl2CuO24, by shares of the atoms, with formation energies in eV per atom:
0.0714 of Tl2O (R-3m), -0.5695
0.2381 of KTaO3 (R3m), -2.9072
0.1190 of NaTaO3 (Pmc21), -2.8735
0.5357 of Ca4Ta2O9 (P21/c), -3.3533
0.0357 of Cu2O (Pn-3m), -0.5350
The mixture's formation energy is -2.8904 and that of the lowest state of K2NaCa6Ta6Tl2CuO24 is -2.8466 eV per atom, so the crystal lies 43.9 meV/atom above the mixture at 0 K, without zero-point energy. At 0 K in this potential, K2NaCa6Ta6Tl2CuO24 is unstable against decomposition into Tl2O, KTaO3, NaTaO3, Ca4Ta2O9 and Cu2O. A competing phase that the list lacks would raise that height.

Other phases, with the space group that each started in, its formation energy in eV per atom and its height in meV per atom above that mixture's plane, which isn't unique, as the mixture has fewer phases than elements:
Cu (Fm-3m) 0.000, 0
Na3TaO4 (C2/m) -2.524, 0
NaTaO3 (Pnma) -2.873, 0
Cu (P63/mmc) 0.003, +3
Ca2Ta2O7 (P21) -3.324, +4
Ca5Ta4O15 (P-3c1) -3.331, +5
Na3TaO4 (P2/c) -2.518, +6
TaTl5O5 (Cmc21) -1.423, +7
NaTaO3 (P4/mbm) -2.867, +7
Cu (P63/mmc) 0.008, +8
K5Na3Ta8O24 (P4/mmm) -2.886, +9
Ca4Ta2O9 (P-3c1) -3.338, +16
TlCuO (I-4m2) -0.536, +17
TlCu2O2 (Imma) -0.633, +19
Ca2Ta2O7 (Cmc21) -3.304, +24
K2CaTa2O7 (I4/mmm) -2.968, +25
Ca2Ta2O7 (Fd-3m) -3.302, +25
Ca3Ta2O8 (I41/a) -3.311, +32
Ca4Ta2O9 (P63/m) -3.318, +35
Na3Ca2TaO6 (Fddd) -2.788, +36
Na3Ca2TaO6 (P1) -2.788, +36
CaTa2O6 (Pnma) -3.268, +38
Cu4O3 (I41/amd) -0.646, +42
Ca2Ta2O7 (Cmcm) -3.286, +42
Tl4O3 (P21/m) -0.672, +46
TaTlO3 (C2/c) -2.414, +47
TaTlO3 (Fd-3m) -2.411, +50
Tl (P63/mmc) 0.000, +52
Tl (Im-3m) 0.000, +52
Tl (Fm-3m) 0.002, +54
Tl (P63/mmc) 0.003, +54
CaTl2O2 (R-3m) -1.656, +56
TlCu3O2 (P-3m1) -0.483, +61
KTaO3 (C2/m) -2.846, +62
Ca5Ta4O15 (P-3c1) -3.273, +63
NaCu2O2 (Pnma) -1.000, +64
K2Ta4O11 (R-3c) -2.993, +65
KCa2Ta3O10 (Amm2) -3.131, +65
K9Ta10O30 (P-1) -2.854, +66
Ca3Ta2O8 (C2/c) -3.276, +66
NaCa2Ta3O10 (I-4m2) -3.118, +67
Tl4O (P-3m1) -0.294, +68
CuO (Cccm) -0.734, +69
CuO (P42/mmc) -0.733, +69
CuO (C2/c) -0.733, +69
Na4CaTa5O15 (P-1) -2.929, +70
NaCu2O2 (P42/nmc) -0.992, +72
Na2Ta4O11 (R-3c) -2.964, +74
K2Tl12O7 (P-3) -0.707, +74
NaCu3O2 (Ibam) -0.809, +78
CaTa2O6 (C2/m) -3.227, +79
Na3CaTa4O12 (Pm) -2.951, +80
Tl2Cu2O3 (C2/m) -0.623, +80
CaCu3O4 (Pm-3n) -1.374, +84
TaTl3O4 (Imm2) -1.662, +90
Ta3Tl3O10 (I41/amd) -2.317, +92
Ca5Ta4O15 (P-3m1) -3.242, +94
KTa3CuO9 (Pmna) -2.693, +96
NaCuO (I4/mmm) -1.137, +101
CaTa4O11 (P6322) -3.181, +110
Na2Ca3Ta2O9 (R32) -2.969, +111
CaCu2O2 (I41/amd) -1.578, +113
NaTlO2 (R-3m) -1.228, +115
CaTa2O6 (P42/mnm) -3.190, +116
NaTa3O8 (Ibam) -2.990, +116
CaCu2O3 (Pmmn) -1.558, +118
Ca7Cu17O24 (Pmm2) -1.445, +122
Na3Cu5O4 (P21/c) -0.941, +122
NaTa3O8 (C2/c) -2.983, +123
CaCuO2 (P4/mmm) -1.989, +124
CaCuO2 (Cmme) -1.989, +124
CaCuO2 (Cmcm) -1.988, +125
Tl3Cu2O4 (C2/c) -0.602, +128
Ca2CuO3 (Immm) -2.421, +129
Ca3Cu2O5 (Immm) -2.246, +130
Ca2Cu3O5 (Cmmm) -1.720, +130
K3Cu5O4 (P21/c) -0.974, +131
NaTlO2 (I41/amd) -1.210, +133
CaTa2O6 (Pm-3) -3.173, +133
CaCu2O3 (Cmmm) -1.543, +133
K4Ta3O10 (I4/mmm) -2.660, +134
K3Ca2TaO6 (C2/m) -2.731, +135
Ca5Cu6O12 (P2/c) -1.840, +138
KCu3O2 (P-3m1) -0.777, +138
K3TaO4 (P-1) -2.448, +139
KCu2O2 (Pnma) -0.957, +141
NaCu5O6 (P2/m) -0.835, +143
Ca4Cu5O10 (Cmce) -1.802, +147
Cu8O7 (Cm) -0.600, +149
Na4Cu6O5 (P-62c) -0.947, +151
Ca3Tl2O6 (Pbam) -2.163, +152
Ca2Cu3O5 (Immm) -1.698, +153
Na5TaO5 (C2/c) -2.212, +153
KTa5O13 (Pbcm) -3.022, +155
Ca2Tl2O5 (Cmc21) -1.913, +155
CaO (Fm-3m) -3.267, +156
Ca2Tl2O5 (P21/c) -1.911, +157
Na2Ca2Ta3O10 (I4/mmm) -2.965, +157
Cu8O7 (C2) -0.590, +159
Ca3Tl4O9 (Cm) -1.738, +160
K6Ta11O30 (Amm2) -2.896, +161
TlO (Aem2) -0.667, +161
Ca3Tl4O9 (P21/c) -1.737, +162
KTa3O8 (Cmcm) -2.957, +163
NaTl3O2 (C2/m) -0.749, +164
CaTl2O4 (Cmcm) -1.517, +164
CaCuO2 (Cmmm) -1.948, +165
K3TaO4 (Pmn21) -2.421, +166
Ca11Tl9O24 (P21/m) -2.030, +167
KTa3O8 (C2/c) -2.954, +167
CaTl2O4 (Pnma) -1.512, +169
Ta5TlO13 (Pbcm) -2.889, +170
K3Ta8O21 (P63/mcm) -2.957, +171
NaCuO (Cmcm) -1.066, +172
NaTa3O8 (Pmmn) -2.933, +174
KCuO (I4/mmm) -1.119, +176
KCuO (I-4m2) -1.119, +176
Na2Cu3O4 (Immm) -1.004, +179
K3Ta2O7 (I4/mmm) -2.567, +179
TaCuO3 (C2/m) -2.272, +180
Na5TaO5 (C2/m) -2.185, +180
Ta2CuO6 (Pmmm) -2.543, +181
TaTlO4 (P2/c) -2.136, +183
Ta2Tl2O7 (Fd-3m) -2.200, +184
Ta2CuO6 (Pmmm) -2.538, +186
Ta16Cu9O48 (Fmmm) -2.501, +186
K4Ta2O7 (C2/m) -2.523, +188
KTlO2 (R-3m) -1.196, +189
Tl2O3 (Ia-3) -0.791, +193
Ta7Cu3O19 (P63/m) -2.654, +194
Ta8Tl3O21 (P63/mcm) -2.723, +195
CaTl2O4 (Fd-3m) -1.485, +196
Ta4Cu2O11 (C2/c) -2.589, +201
Ca3TlO4 (I4/mmm) -2.569, +205
Ca4TlO5 (I4/m) -2.697, +208
KCuO (Cmcm) -1.086, +208
Ta2CuO6 (P42/mnm) -2.515, +209
Tl2O3 (R-3c) -0.774, +209
NaTlO (C2/m) -1.044, +212
Tl2O3 (Pbca) -0.771, +213
KTl11 (P6/mmm) -0.022, +215
CaO (Cmcm) -3.207, +216
Na3Cu2O4 (P21/c) -1.197, +219
KTl12 (I4/mmm) -0.004, +219
NaCuO2 (C2/m) -1.110, +220
NaCuO2 (P-1) -1.110, +220
NaCu2O3 (C2/m) -0.934, +220
NaCu3O4 (Pm-3n) -0.846, +221
Na8Cu5O10 (Cm) -1.207, +225
Ta7Tl2O18 (P-3m1) -2.777, +226
Na5Cu3O6 (P21/c) -1.214, +228
Ta2O5 (C2/c) -3.044, +228
Na3Cu2O4 (Cmcm) -1.187, +230
Ca2Cu2O5 (Pna21) -1.827, +230
Na12Cu7O14 (Cm) -1.214, +235
NaCuO2 (Cmcm) -1.095, +236
NaTlO (P63mc) -1.020, +236
NaTl8 (I4/mmm) -0.044, +236
TlCu2O4 (I41/a) -0.687, +237
NaCu3O4 (P4122) -0.826, +241
Na4Cu3O6 (P-1) -1.147, +243
CaCu2O4 (I41/a) -1.423, +243
Tl3Cu3O8 (P21/c) -0.685, +243
KCu3O4 (Cmmm) -0.842, +245
Na4Cu2O3 (I41/a) -1.225, +248
Na7Cu7O13 (P1) -1.070, +250
Ta2O5 (C2) -3.023, +250
CaCu2O4 (Pbcm) -1.416, +250
Ta2O5 (Pmmn) -3.022, +250
KTl8 (I4/mmm) -0.048, +251
CaCu6O8 (Fm-3m) -0.953, +252
KTlO (C2/m) -1.059, +253
Na2CuO2 (Cmc21) -1.232, +254
Na4Cu3O6 (Cm) -1.136, +254
TlCuO2 (P21/m) -0.559, +256
Ta2O5 (P2/m) -3.015, +257
NaTl7 (Fm-3m) -0.051, +258
NaCu2O3 (Pmmn) -0.896, +258
Na3Cu2O4 (C2/m) -1.154, +262
KCuO2 (Cmcm) -1.106, +267
Na2CuO2 (Immm) -1.219, +268
Ca4Tl3O9 (C2/m) -1.955, +268
K4Cu3O6 (C2/m) -1.162, +280
Na2CuO2 (P21/m) -1.204, +282
Ca6TaO8 (Fm-3m) -3.166, +283
Na4Cu3O6 (C2/m) -1.106, +284
Na7Cu3O8 (P-1) -1.245, +289
K3Cu2O4 (Cmcm) -1.183, +290
K4Cu3O6 (C2/m) -1.139, +303
Na3CuO3 (Cmce) -1.284, +309
KTl7 (Fm-3m) -0.019, +311
Na3CuO2 (P42/mnm) -1.277, +313
KCuO2 (C2/m) -1.059, +314
K5TaO5 (C2/c) -2.126, +316
NaTl5 (Cmmm) -0.075, +319
Na3CuO2 (Ibam) -1.270, +320
Na3CuO2 (P21/c) -1.268, +322
Na3CuO3 (P42/mnm) -1.269, +323
Na3CuO2 (P41212) -1.265, +325
Na5TlO4 (Pbca) -1.372, +330
K8Cu5O10 (Cm) -1.159, +331
Ta12O29 (C2/m) -2.981, +332
Na3TlO3 (P21/c) -1.264, +336
Na5TlO4 (Pmmn) -1.361, +341
KNa2CuO2 (Pnnm) -1.271, +347
NaCa5O6 (C2/m) -2.815, +348
Na5Tl2O5 (C2/m) -1.207, +349
Cu3O4 (P21/c) -0.568, +350
KNa2CuO2 (I4mm) -1.266, +352
Na3TlO2 (Pnma) -1.242, +357
KTl5 (Cmmm) -0.064, +358
K2NaTlO3 (P21/c) -1.289, +358
NaCu6O8 (Fm-3m) -0.638, +359
Na3Tl13 (Amm2) -0.073, +365
CaTl13 (C2/m) -0.051, +372
CaCu13 (Fm-3c) 0.001, +375
Na4CuO3 (Cc) -1.273, +384
K2Na3TlO4 (Pnnm) -1.349, +387
CaCu12 (I4/mmm) -0.014, +389
NaTl4 (I4/mmm) -0.073, +390
Na7Cu2O6 (C2/c) -1.223, +404
Ta5O12 (P1) -2.914, +408
K3TlO3 (P21/c) -1.262, +410
K3Tl13 (Amm2) -0.056, +413
K7Cu3O8 (P-1) -1.183, +417
K3TlO3 (C2/m) -1.252, +420
CaCu11 (I41/amd) -0.013, +424
Ta3O8 (Pmma) -2.773, +424
K3Na2TlO4 (P21/c) -1.326, +427
Na5CuO4 (P4/nmm) -1.263, +434
Na2Tl7 (P-31m) -0.075, +435
K2CuO2 (I4/mmm) -1.117, +437
KTl4 (I4/mmm) -0.058, +439
Na9Cu2O7 (Pca21) -1.238, +441
K3Tl11 (Immm) -0.087, +442
Ta3O7 (I4/mmm) -2.914, +442
Na9Cu2O7 (P213) -1.229, +450
NaTl3 (P63/mmc) -0.115, +451
Na2CaO2 (P-3m1) -2.082, +453
Na3Tl11 (Immm) -0.040, +453
K2Tl7 (P-3m1) -0.091, +456
NaTl3 (Pm-3m) -0.110, +457
Na6CuO4 (Cc) -1.274, +461
K3CuO3 (P-1) -1.203, +462
NaTl3 (I4/mmm) -0.104, +462
K3CuO2 (P41212) -1.212, +463
K3CuO2 (P21/c) -1.211, +463
K5Tl2O5 (C2/m) -1.162, +465
Cu3O4 (Ibam) -0.446, +472
Na14Cu2O9 (P-3) -1.281, +479
Na6CuO4 (P42/nmc) -1.256, +479
Na6TlO4 (P42/nmc) -1.258, +481
K3CuO3 (P42/mnm) -1.171, +493
KTl3 (Cmcm) -0.114, +495
Na6CaO4 (P42/nmc) -1.708, +503
Na3Tl8 (C2/m) -0.108, +505
CaTl8 (I4/mmm) -0.121, +507
Ca2Cu17 (R-3m) -0.043, +509
K5TlO4 (Pbca) -1.277, +509
KTl3 (P63/mmc) -0.087, +521
Cu2O3 (Fdd2) -0.433, +530
KTl3 (Fm-3m) -0.076, +532
KTl3 (I4/mmm) -0.076, +532
K2Ta15O32 (R-3) -2.882, +538
Na2O (Fm-3m) -1.399, +543
Ta15Tl2O32 (R-3) -2.782, +547
K3TlO2 (Pnma) -1.135, +548
CaTl7 (Fm-3m) -0.151, +550
Na3Tl7 (C2/m) -0.117, +552
Na2Tl5 (C2/c) -0.082, +558
Na5Tl11 (Immm) -0.121, +574
Na4CaTl15 (P4/mmm) -0.148, +575
Cu2O3 (Ia-3) -0.381, +582
K3Tl7 (Cmcm) -0.137, +583
K3Tl8 (C2/m) -0.065, +594
CaO2 (C2/c) -2.219, +598
K2Tl5 (C2/m) -0.089, +599
NaO (P-62m) -1.256, +601
K49Tl108 (Pm-3) -0.145, +602
CaO2 (C2/c) -2.215, +603
NaTl2 (I4/mmm) -0.133, +605
Na2O (P42/mnm) -1.335, +607
Na2O (Pnnm) -1.335, +607
NaO (Immm) -1.248, +610
NaO (Cmce) -1.245, +612
NaO (P63/mmc) -1.242, +616
Ta6O13 (C2/m) -2.814, +634
KTl2 (Imma) -0.154, +640
NaTa4O8 (Pmmn) -2.798, +642
NaTa4O8 (Cm) -2.798, +642
CaO2 (Cmcm) -2.152, +666
CaO2 (I4/mmm) -2.137, +681
Na3Tl5 (Cmmm) -0.128, +695
Na5Tl9 (P-62m) -0.083, +704
K5Tl9 (P-62m) -0.139, +708
KNaO (P4/nmm) -1.286, +712
KNaO2 (C2/c) -1.180, +719
KO (Cmce) -1.216, +726
KO (Immm) -1.215, +726
CaTl5 (C2/m) -0.186, +731
TaO2 (I41/a) -2.818, +733
TaO2 (P21/c) -2.818, +733
TaO2 (I41/a) -2.816, +735
TaO2 (Pbca) -2.812, +739
K5TlO3 (C2/m) -1.064, +743
KO (P-62m) -1.196, +746
CaTa4O8 (Cm) -2.932, +748
NaTaO2 (P63/mmc) -2.437, +754
K6CaO4 (P63mc) -1.544, +759
KCuO4 (C2/c) -0.667, +783
CaCu5 (P6/mmm) -0.089, +785
Na5Tl7 (C2/m) -0.111, +798
Na3Tl4 (Immm) -0.135, +799
Na3Tl4 (R-3m) -0.132, +802
Na8Tl11 (R-3c) -0.113, +805
K2NaO4 (Cc) -1.063, +807
Na4Tl5 (I4/mmm) -0.148, +819
K6Na4Tl13 (Im-3) -0.164, +826
K3NaO2 (C2/m) -1.199, +828
K8Tl11 (R-3c) -0.155, +834
K2Tl3 (I4/mmm) -0.080, +863
K2O (Fm-3m) -1.182, +872
K2O (Pbca) -1.182, +872
K2O (Immm) -1.182, +872
K3NaO6 (R-3c) -0.983, +875
K2O3 (I-43d) -0.999, +876
Na2O3 (I-43d) -0.929, +878
Na5Tl6 (Immm) -0.108, +879
CaTa2O4 (Pbcm) -2.895, +898
K9NaTl13 (R-3) -0.104, +908
Na6Tl7 (R-3m) -0.092, +910
NaTl (Fd-3m) -0.164, +917
KO2 (Immm) -0.906, +924
KO2 (C2/m) -0.903, +927
KO2 (I4/mmm) -0.903, +927
KO2 (P21/c) -0.894, +935
NaO2 (Pnnm) -0.833, +940
NaO2 (Pa-3) -0.829, +944
K3Tl4 (R-3m) -0.060, +946
NaTl (Pm-3m) -0.134, +947
KTa8O14 (Pbam) -2.715, +950
NaTl (Cmce) -0.123, +958
NaO2 (P21/c) -0.815, +958
KNaO4 (C2/m) -0.838, +964
NaO2 (Pbca) -0.808, +965
K6Na14Tl19 (Pm-3) -0.166, +967
K5Tl3O (Cmcm) -0.487, +975
NaTl (P63/mmc) -0.105, +976
Na4TlO (C2/c) -0.701, +982
K6Tl7 (R-3m) -0.077, +1002
K2Na5Tl6 (Pm-3) -0.175, +1011
KTl (Cmce) -0.144, +1021
Ca6Cu23 (Fm-3m) -0.055, +1030
CaTl3 (Pm-3m) -0.313, +1036
KTl (Cmcm) -0.114, +1051
CaTl3 (P63/mmc) -0.296, +1054
Na5Tl4 (C2/m) -0.140, +1055
KTl (P63/mmc) -0.104, +1062
Na6Tl5 (Immm) -0.111, +1063
KTl (Fd-3m) -0.098, +1067
Ca2Cu7 (R-3m) -0.081, +1084
K2NaO8 (P-1) -0.676, +1097
Ca2Cu7 (Cmcm) -0.063, +1102
Na4Tl3 (Immm) -0.124, +1104
Na7Tl5 (C2/m) -0.111, +1141
Na3Tl2 (C2/m) -0.141, +1146
KO3 (I4/mcm) -0.628, +1146
NaO3 (Imm2) -0.576, +1156
KNaO6 (P-1) -0.595, +1157
KO3 (Imm2) -0.613, +1161
Ca3Tl8 (C2/m) -0.294, +1173
Na3Tl2 (R-3) -0.085, +1201
K5Tl4 (R-3m) -0.078, +1211
Na5Tl3 (I-4m2) -0.126, +1212
CaCu3 (R-3m) -0.076, +1234
Ca2Tl5 (C2/m) -0.299, +1236
K10Tl7 (P21/c) -0.122, +1240
KO4 (Immm) -0.486, +1254
K3O (P-1) -0.850, +1261
Ca3Tl7 (C2/m) -0.334, +1275
NaO4 (P4/mbm) -0.424, +1282
K3O (P63/mcm) -0.826, +1284
KTa4O6 (P4/mmm) -2.503, +1286
Na2Tl (C2221) -0.133, +1291
Na2Tl (Cmcm) -0.127, +1297
Na2Tl (Cmcm) -0.125, +1299
K2O9 (P21/c) -0.427, +1301
Na2O9 (P21/c) -0.393, +1304
Ca3Cu8 (Im-3m) -0.070, +1360
KNa8Tl4 (I4/mmm) -0.108, +1382
KNaTl (Imma) -0.097, +1383
Na7Tl3 (C2/m) -0.101, +1391
CaTl2 (P63/mmc) -0.370, +1412
Na5Tl2 (R-3m) -0.110, +1412
Na13Tl5 (P-3m1) -0.105, +1434
Na8Tl3 (C2/m) -0.108, +1441
KO8 (P1) -0.234, +1446
Na14Tl5 (C2/m) -0.104, +1464
KO8 (Cm) -0.214, +1466

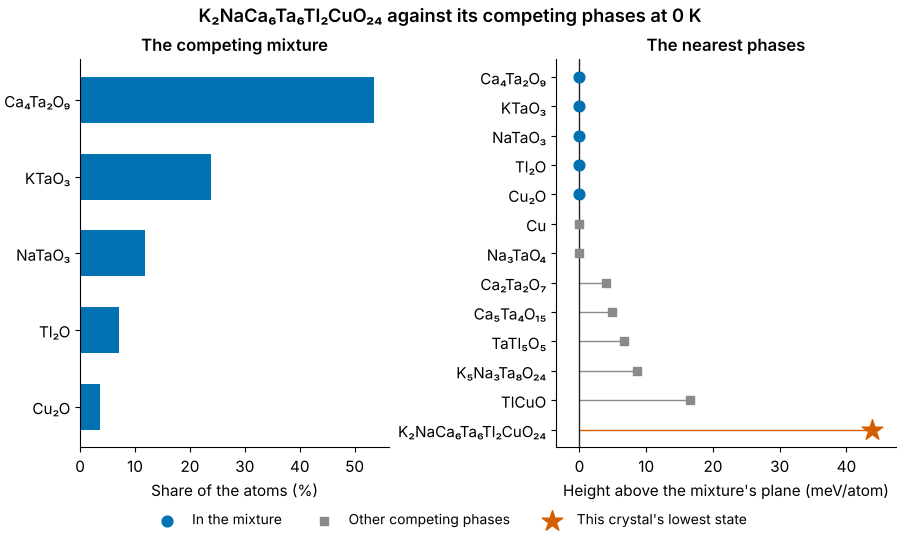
At 0 K the lowest state of K2NaCa6Ta6Tl2CuO24 lies 43.9 meV/atom above the lowest mixture of the competing phases that were tried, which by shares of the atoms is 54% Ca4Ta2O9, 24% KTaO3, 12% NaTaO3, 7.1% Tl2O and 3.6% Cu2O. On the right, the lowest form of each nearby phase is set against a plane through the mixture's energies. With fewer phases than elements that plane isn't unique, so the other phases' heights depend on its choice.

## The polymorphs against temperature

A polymorph is one ordered structure, or one framework with all its orderings, and states of nearly the same structure count as one. Its free energy is its static energy, with the free energy of its own orderings if it has any, plus harmonic vibrations, which for a framework are interpolated between those of up to three orderings. The symmetry copies of a framework's lowest ordering don't count as entropy in it. Polymorphs don't mix: at each temperature the crystal takes the one of lowest free energy. The harmonic estimate flatters floppy frameworks, above all when hot, and knows nothing of melting. Orderings are worked out for only a few frameworks at most, so any other polymorph has no entropy of mixing, and its free energy is an upper bound.

The polymorphs in order of free energy at 300 K, with the space group (at a tolerance of its own, so it can differ from the other tables') and the volume in Å³/atom of the lowest state, and the energy in meV per atom above the products: static, and then the free energy at 100, 300, 600 and 900 K:
F1, Cm, 15.91: +43.9; +46.1, +45.7, +45.3, +46.2 (orderings of one framework)
S2, Cm, 15.91: +44.7; +46.9, +46.6, +47.2, +49.6
F2, Cm, 15.96: +45.1; +47.2, +46.7, +47.1, +49.0 (orderings of one framework; vibrations borrowed from the most alike state)
S5, P1, 15.91: +45.3; +47.4, +47.1, +47.3, +49.0
F3, Cm, 15.90: +46.2; +48.4, +47.9, +47.9, +49.2 (orderings of one framework; vibrations borrowed from the most alike state)
S19, P1, 15.67: +47.8; +49.6, +48.6, +48.1, +49.4
S26, Cm, 15.95: +47.9; +49.9, +48.8, +48.2, +49.3 (its lowest state is S20)
S18, P1, 15.78: +47.3; +49.3, +48.9, +49.3, +51.4
S24, P1, 15.68: +48.1; +50.0, +49.1, +48.9, +50.5
S21, P1, 15.68: +47.9; +49.9, +49.3, +49.5, +51.4
S25, Cm, 15.93: +48.0; +50.1, +49.3, +49.2, +50.9 (its lowest state is S23)
S22, P1, 15.91: +48.0; +50.0, +49.4, +49.5, +51.4
S98, P1, 13.46: +52.4; +53.9, +54.5, +56.2, +59.5
S804, P1, 14.14: +75.1; +72.7, +69.6, +64.3, +60.5 (vibrations borrowed from the most alike state; soft modes, so its free energy is rough)
S871, P1, 14.17: +78.0; +75.0, +71.2, +64.8, +59.9 (vibrations borrowed from the most alike state; soft modes, so its free energy is rough)

Would K2NaCa6Ta6Tl2CuO24 split into other compounds? At each temperature in K, its lowest polymorph, that polymorph's free energy in meV per atom above the products', so that it splits where this is positive, and the reaction:
0 (static): S1, +43.9; 2 K2NaCa6Ta6Tl2CuO24 → 2 Tl2O + 4 KTaO3 + 2 NaTaO3 + 3 Ca4Ta2O9 + Cu2O
100: F1, +46.1; 2 K2NaCa6Ta6Tl2CuO24 → 4 KTaO3 + 2 NaTaO3 + 3 Ca4Ta2O9 + 2 Tl2O + Cu2O
200: F1, +45.8; 2 K2NaCa6Ta6Tl2CuO24 → 4 KTaO3 + 2 NaTaO3 + 3 Ca4Ta2O9 + 2 Tl2O + Cu2O
300: F1, +45.7; 2 K2NaCa6Ta6Tl2CuO24 → 4 KTaO3 + 2 NaTaO3 + 3 Ca4Ta2O9 + 2 Tl2O + Cu2O
450: F1, +45.5; 2 K2NaCa6Ta6Tl2CuO24 → 4 KTaO3 + 2 NaTaO3 + 3 Ca4Ta2O9 + 2 Tl2O + Cu2O
600: F1, +45.3; 6 K2NaCa6Ta6Tl2CuO24 → 2 KTaO3 + 9 Ca4Ta2O9 + 6 Tl2O + 3 Cu2O + 2 K5Na3Ta8O24
750: F1, +45.7; 18 K2NaCa6Ta6Tl2CuO24 → 25 Ca4Ta2O9 + 18 Tl2O + 9 Cu2O + Ca5Ta4O15 + 3 K2CaTa2O7 + 6 K5Na3Ta8O24
900: F1, +46.2; 18 K2NaCa6Ta6Tl2CuO24 → 25 Ca4Ta2O9 + 18 Tl2O + 9 Cu2O + Ca5Ta4O15 + 3 K2CaTa2O7 + 6 K5Na3Ta8O24

In this potential, at 100, 200, 300 and 450 K K2NaCa6Ta6Tl2CuO24 is unstable, and would split into Ca4Ta2O9, Cu2O, KTaO3, NaTaO3 and Tl2O; at 600 K it is unstable, and would split into Ca4Ta2O9, Cu2O, K5Na3Ta8O24, KTaO3 and Tl2O; at 750 and 900 K it is unstable, and would split into Ca4Ta2O9, Ca5Ta4O15, Cu2O, K2CaTa2O7, K5Na3Ta8O24 and Tl2O. The products are the lowest mixture of the competing phases at each temperature, as ordered harmonic solids or ideal gases at 1 bar. There are no liquids, so a temperature at which a gas appears is rough. They form no solid solutions, which flatters a hot crystal. Nothing here says how fast it would split. NaTaO3 had over 1% of imaginary modes in a small supercell, which were counted as real, so the products' free energy is rough.

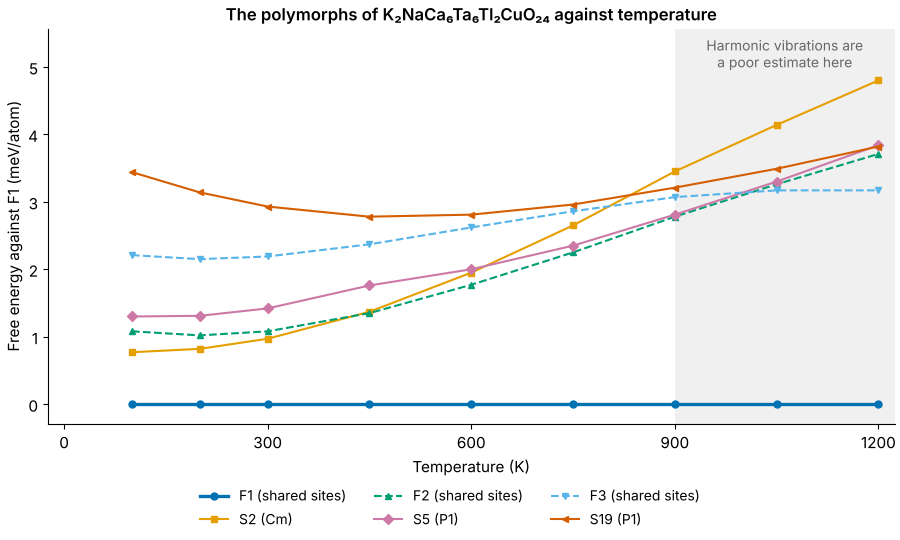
The free energies of the 6 polymorphs that come nearest to the lowest at some temperature up to 900 K, each with harmonic vibrations and any orderings of its own. The lowest is F1 from 100 to 900 K. The next is S2 at 300 K, 1.0 meV/atom higher, and F2 at 900 K, 2.8 meV/atom higher. Dashed lines are rough: F2 and F3 have a like state's vibrations.

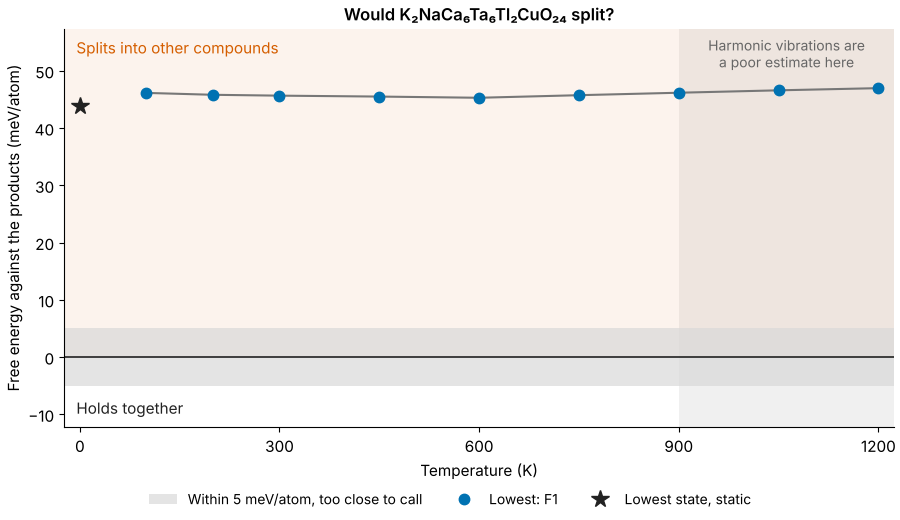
The free energy of the lowest polymorph against the lowest products at each temperature, in the learned potential with harmonic vibrations on both sides. It lies at +45.7 meV/atom at 300 K and +46.2 at 900 K. The products are Ca4Ta2O9, Cu2O, KTaO3, NaTaO3 and Tl2O at 300 K, and Ca4Ta2O9, Ca5Ta4O15, Cu2O, K2CaTa2O7, K5Na3Ta8O24 and Tl2O at 900 K. They form no solid solutions, and nothing is allowed to melt.
